# Phonon polaritons: Ca2GaBr3O10, polymorph S15

The nominal charges in Ca2GaBr3O10 are Ca +2, Ga +1, Br +5 and O -2.

The modes are from r²SCAN+rVV10, and the response to a field from HSE06, in our DFT code. The log of the vibrations tells of the spins. In the relaxation for the vibrations an atom moved by 0.73 Å, so this structure differs from the one that VASP relaxed.

Light and a polar vibration of the same frequency mix into a phonon polariton. Its wave vector is k = 2πν√ε(ν), where ε(ν) is ε∞ plus each mode's S/(ν₀² − ν²). The strengths S follow from the Born charges and the modes, and are printed in the log of the infrared spectrum.

With ε∞ of 2.454, 2.555 and 2.292 along x, y and z, and without damping, these give the following. A dash marks a negative permittivity, at which no wave travels. Only the diagonal is used, which is approximate in a crystal of this low symmetry.

| cm⁻¹ | ε xx | ε yy | ε zz | k/2π along x, y, z's fields (cm⁻¹) |
| --- | --- | --- | --- | --- |
| 25.4 | 5.84 | 5.85 | 2.89 | 61 61 43 |
| 50.4 | 5.37 | 3.14 | 3.14 | 117 89 89 |
| 75.4 | 2.76 | 4.60 | 2.88 | 125 162 128 |
| 100.4 | 4.04 | 5.71 | 2.80 | 202 240 168 |
| 125.4 | 2.93 | 3.53 | 2.83 | 215 236 211 |
| 150.4 | 3.16 | 1.86 | 3.19 | 267 205 269 |
| 175.4 | 5.96 | 5.01 | 3.41 | 428 393 324 |
| 200.4 | 6.60 | 4.95 | 4.11 | 515 446 406 |
| 225.4 | 0.98 | 6.33 | 3.17 | 223 567 401 |
| 250.4 | 3.40 | 3.08 | 3.00 | 462 440 434 |
| 275.4 | 2.66 | 1.16 | 2.14 | 449 297 403 |
| 300.4 | 2.68 | 0.29 | 2.37 | 492 162 462 |
| 325.4 | 4.05 | 2.35 | 2.50 | 655 499 514 |
| 350.4 | 163.98 | 2.99 | 5.77 | 4487 606 842 |
| 375.4 | 0.64 | 4.10 | 2.61 | 301 760 606 |
| 400.4 | 2.05 | 17.21 | 2.75 | 574 1661 664 |
| 425.4 | 4.05 | 0.42 | 2.94 | 856 274 730 |
| 450.4 | 0.16 | 2.45 | 3.26 | 178 705 813 |
| 475.4 | 1.53 | 1.03 | 4.26 | 588 482 981 |
| 500.4 | 1.27 | 1.90 | -78.63 | 563 689 – |
| 525.4 | 2.15 | 2.25 | 0.51 | 771 788 373 |
| 550.4 | 2.38 | 2.55 | 1.44 | 849 879 661 |
| 575.4 | 2.65 | 2.98 | 1.79 | 937 993 769 |
| 600.4 | 3.17 | 4.21 | 2.02 | 1068 1232 853 |
| 625.4 | 6.75 | -4.73 | 2.69 | 1625 – 1025 |
| 650.4 | 1.22 | 1.01 | 1.86 | 719 654 888 |
| 675.4 | 4.98 | 1.65 | 2.60 | 1506 868 1088 |
| 700.4 | 0.88 | 1.96 | 1.83 | 657 980 948 |
| 725.4 | 1.52 | 2.26 | 1.98 | 896 1092 1020 |
| 750.4 | 1.75 | -1.64 | 2.03 | 993 – 1070 |
| 775.4 | 1.88 | 1.83 | 2.07 | 1063 1050 1116 |
| 800.4 | 1.97 | 2.02 | 2.10 | 1122 1136 1160 |
| 825.4 | 2.03 | 2.10 | 2.12 | 1175 1197 1202 |
| 850.4 | 2.07 | 2.16 | 2.14 | 1225 1250 1244 |
| 875.4 | 2.11 | 2.20 | 2.15 | 1272 1299 1284 |
| 900.4 | 2.14 | 2.24 | 2.16 | 1318 1347 1325 |
| 925.4 | 2.17 | 2.26 | 2.17 | 1363 1393 1365 |
| 950.4 | 2.19 | 2.29 | 2.18 | 1407 1438 1404 |
| 975.4 | 2.21 | 2.31 | 2.19 | 1451 1482 1444 |
| 1000.4 | 2.23 | 2.33 | 2.20 | 1493 1526 1483 |
| 1025.4 | 2.24 | 2.34 | 2.20 | 1536 1569 1522 |
| 1050.4 | 2.26 | 2.35 | 2.21 | 1578 1612 1561 |
| 1075.4 | 2.27 | 2.37 | 2.21 | 1620 1655 1600 |
| 1100.4 | 2.28 | 2.38 | 2.22 | 1661 1697 1639 |
| 1125.4 | 2.29 | 2.39 | 2.22 | 1703 1739 1678 |
| 1150.4 | 2.30 | 2.40 | 2.23 | 1744 1781 1717 |
| 1175.4 | 2.31 | 2.41 | 2.23 | 1785 1823 1755 |
| 1200.4 | 2.31 | 2.41 | 2.23 | 1826 1865 1794 |
| 1225.4 | 2.32 | 2.42 | 2.24 | 1867 1906 1832 |
| 1250.4 | 2.33 | 2.43 | 2.24 | 1908 1948 1871 |
| 1275.4 | 2.33 | 2.43 | 2.24 | 1948 1989 1909 |
| 1300.4 | 2.34 | 2.44 | 2.24 | 1989 2030 1948 |
| 1325.4 | 2.34 | 2.44 | 2.25 | 2029 2072 1986 |
| 1350.4 | 2.35 | 2.45 | 2.25 | 2069 2113 2025 |
| 1375.4 | 2.35 | 2.45 | 2.25 | 2110 2154 2063 |
| 1400.4 | 2.36 | 2.46 | 2.25 | 2150 2195 2101 |
| 1425.4 | 2.36 | 2.46 | 2.25 | 2190 2236 2139 |
| 1450.4 | 2.36 | 2.46 | 2.25 | 2230 2277 2178 |
| 1475.4 | 2.37 | 2.47 | 2.26 | 2270 2318 2216 |
| 1500.4 | 2.37 | 2.47 | 2.26 | 2310 2359 2254 |
| 1525.4 | 2.37 | 2.47 | 2.26 | 2351 2399 2292 |
| 1550.4 | 2.38 | 2.48 | 2.26 | 2391 2440 2331 |
| 1575.4 | 2.38 | 2.48 | 2.26 | 2431 2482 2369 |
| 1600.4 | 2.41 | 2.50 | 2.27 | 2485 2531 2409 |
| 1625.4 | 2.38 | 2.48 | 2.26 | 2508 2561 2444 |
| 1650.4 | 2.39 | 2.49 | 2.26 | 2549 2602 2483 |
| 1675.4 | 2.39 | 2.49 | 2.26 | 2589 2643 2521 |
| 1700.4 | 2.39 | 2.49 | 2.27 | 2629 2684 2559 |
| 1725.4 | 2.39 | 2.49 | 2.27 | 2669 2724 2597 |
| 1750.4 | 2.39 | 2.49 | 2.27 | 2709 2765 2635 |
| 1775.4 | 2.40 | 2.50 | 2.27 | 2748 2805 2674 |
| 1800.4 | 2.40 | 2.50 | 2.27 | 2788 2846 2712 |
| 1825.4 | 2.40 | 2.50 | 2.27 | 2828 2886 2750 |
| 1850.4 | 2.40 | 2.50 | 2.27 | 2867 2927 2788 |
| 1875.4 | 2.40 | 2.50 | 2.27 | 2907 2967 2826 |
| 1900.4 | 2.40 | 2.50 | 2.27 | 2947 3008 2864 |
| 1925.4 | 2.41 | 2.51 | 2.27 | 2986 3048 2902 |
| 1950.4 | 2.41 | 2.51 | 2.27 | 3026 3088 2940 |
| 1975.4 | 2.41 | 2.51 | 2.27 | 3065 3129 2978 |
| 2000.4 | 2.41 | 2.51 | 2.27 | 3105 3169 3016 |

Where some of the whole tensor's principal values are negative and others positive the crystal is hyperbolic, and guides light on cones. These are the ranges over which the number of negative values stays the same, leaving out those narrower than 3 cm⁻¹:

| From (cm⁻¹) | To (cm⁻¹) | Signs |
| --- | --- | --- |
| 137 | 144 | one principal value negative |
| 160 | 164 | one principal value negative |
| 187 | 193 | one principal value negative |
| 214 | 218 | one principal value negative |
| 218 | 228 | one principal value negative |
| 232 | 237 | two negative |
| 238 | 241 | one principal value negative |
| 258 | 261 | two negative |
| 294 | 299 | one principal value negative |
| 351 | 370 | one principal value negative |
| 404 | 422 | one principal value negative |
| 437 | 449 | one principal value negative |
| 462 | 469 | one principal value negative |
| 500 | 520 | one principal value negative |
| 620 | 632 | one principal value negative |
| 632 | 637 | two negative |
| 637 | 645 | one principal value negative |
| 681 | 692 | one principal value negative |
| 749 | 752 | one principal value negative |

A flat face binds a surface polariton near where ε rises through −1, and a small sphere resonates where it rises through −2. Taking each axis as if it were isotropic, and leaving out crossings that lie within 1 cm⁻¹ of a mode with strength along that axis:

| Axis | ε = −1 (cm⁻¹) | ε = −2 (cm⁻¹) |
| --- | --- | --- |
| x | 88, 162, 191, 223, 235, 287, 365, 445, 640, 687 | 162, 191, 223, 234, 287, 362, 443, 638, 686 |
| y | 143, 217, 239, 263, 298, 418, 466, 751 | 142, 217, 238, 261, 297, 415, 465, 629, 750 |
| z | 219, 233, 256, 514, 633, 682 | 232, 256, 511, 633 |

With a break of under 0.5 cm⁻¹ taken as none, the widest band in which ε is under −1 is 350.7–364.8 cm⁻¹ along x, 403.9–417.6 cm⁻¹ along y and 499.8–514.0 cm⁻¹ along z. Such a band can end within 1 cm⁻¹ of a mode, and so at a crossing that the table leaves out.

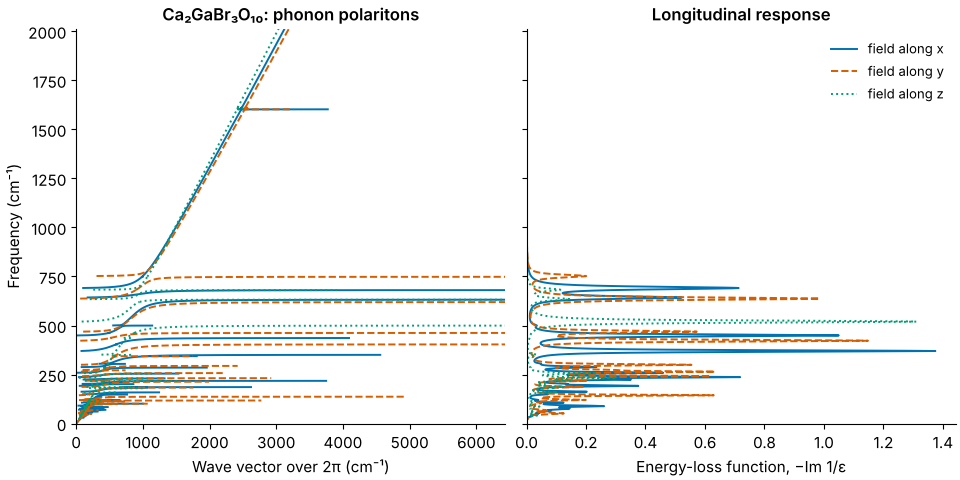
Left: the dispersion of light in polymorph S15 of Ca2GaBr3O10, without damping, for a field along each Cartesian axis. No wave travels where a curve is missing. Right: the energy-loss function with the assumed widths, which peaks at the longitudinal frequencies.

The widest ranges over which it is hyperbolic without a break, on a grid with steps of 0.34 cm⁻¹, are 620–645, 500–520 and 351–370 cm⁻¹.
